# Permittivity and Born charges: Ta4Se3O19, polymorph S1

The nominal charges in Ta4Se3O19 are Ta +5, Se +6 and O -2.

## The electrons' response

A steady field polarises the electrons while the nuclei stay where they are. Density-functional perturbation theory gives that response, local fields included, here in HSE06 in our DFT code, starting from a mesh of 4×4×3 k-points. The cell is the one that was relaxed for the vibrations, in r²SCAN+rVV10, and the axes are its Cartesian ones. The gap in this run is 4.18 eV.

It printed the following, with the sites numbered from 0 in the order O1, O2, O3, O4, O5, O6, O7, O8, O9, O10, O11, O12, O13, O14, O15, O16, O17, O18, O19, Se1, Se2, Se3, Ta1, Ta2, Ta3, Ta4.

```
  ε∞ (high-frequency dielectric tensor):
        3.698147     0.065240    -0.080284
        0.065239     3.776352    -0.131266
       -0.080289    -0.131266     3.872844
  Born effective charges Z* (e; rows j = field, columns β = displacement):
    site 0:
        -2.83567   -0.75804   -0.16798
        -0.47628   -1.36937   -0.11795
        -0.33735   -0.25918   -1.08648
    site 1:
        -1.80001    1.48948    0.38699
         1.76232   -6.26115   -0.54792
         0.32513   -0.52951   -1.22102
    site 2:
        -1.25613    0.27113    0.45935
         0.32692   -1.83017   -0.91828
         0.54579   -1.08613   -2.34595
    site 3:
        -3.91616    0.76690   -0.97139
         1.49944   -1.29203    0.52763
        -0.63614    0.34550   -1.33450
    site 4:
        -3.93503    2.71675   -0.40030
         2.52585   -3.95916    0.64285
        -0.33875    0.48157   -1.21312
    site 5:
        -1.24185    1.01138   -0.62730
         0.23377   -3.61382    1.58300
        -0.29804    2.62881   -2.34745
    site 6:
        -1.43204   -0.00478    1.41187
        -0.11299   -0.84545    0.44117
         0.64238   -0.07724   -3.59562
    site 7:
        -1.31487   -0.91212    0.58280
        -0.12523   -2.56839    1.24404
         0.04768    1.99837   -2.39030
    site 8:
        -1.24047    0.10548    0.03489
         0.26895   -3.12228   -2.71512
         0.46001   -2.58914   -4.64921
    site 9:
        -3.80612   -1.17083   -2.31843
        -0.85566   -1.43683   -0.74857
        -2.04976   -0.80983   -2.97191
    site 10:
        -1.50440    0.51836   -0.61874
         0.77813   -2.23614    1.08880
        -0.92078    1.16922   -2.18278
    site 11:
         0.14857    0.00040    0.00440
        -0.03922   -0.03801   -0.03668
         0.00021   -0.02751    0.07842
    site 12:
        -1.03767   -0.14630    0.37559
        -0.06704   -1.15891   -0.13491
         0.72307   -0.44674   -3.43101
    site 13:
        -2.03552   -0.74127    0.07364
        -1.06475   -1.98638    0.15863
        -0.23444   -0.08656   -0.95240
    site 14:
        -3.01265   -0.75490    0.64405
        -1.78617   -1.67023    0.32712
         0.84950    0.16941   -1.29398
    site 15:
        -0.13584    0.01847    0.08213
         0.04863   -0.14308    0.00357
         0.06448   -0.01659   -0.16178
    site 16:
        -2.22666   -1.07626    1.50195
        -1.26629   -2.45381    1.60353
         1.96336    1.83784   -3.93351
    site 17:
        -3.46466   -0.83863    2.37910
        -0.87607   -1.57283    1.20770
         2.20578    1.02695   -3.93550
    site 18:
        -2.56200   -1.30039   -1.63490
        -1.45555   -2.07881   -1.41469
        -1.73844   -1.38022   -3.06033
    site 19:
         2.44757    0.88735   -0.48483
         0.51422    2.90596   -0.51304
        -0.39571   -0.13926    3.66604
    site 20:
         3.49431   -1.12263   -0.46756
        -0.56556    3.08864   -1.01224
        -0.17672   -0.94527    3.60167
    site 21:
         4.28186    0.51365   -0.07430
         0.27885    3.98466   -0.50102
         0.45010    0.15334    3.92472
    site 22:
         6.48995   -1.03362   -0.59884
         0.90646    8.41869   -0.14795
         0.10199   -0.23382    6.95403
    site 23:
         8.20546    0.41860   -0.48191
        -1.89846    7.48557   -0.73740
        -0.25861   -0.07659    7.16183
    site 24:
         6.73359    0.34674    0.02584
         1.14839    7.25353    0.12408
         0.29022   -0.44612    8.54647
    site 25:
         6.95645    0.79510    0.88388
         0.29732    6.49979    0.59367
        -1.28496   -0.66129    8.17368
  Z* charge neutrality: 2.837e-4 e pre-enforcement
```

The principal values of the electronic permittivity ε∞ are 3.661, 3.687 and 4.000, with a mean of 3.782. Their square roots, 1.913, 1.920 and 2.000, are the refractive indices well below the gap and above the vibrations.

The log of the vibrations tells of the spins.

With spin, this code has no perturbation theory for an electric field in r²SCAN, so that is in the hybrid HSE06, without a U, on the same structure and in the same spin order.

## Born charges

A Born charge Z*(αβ) is the dipole along α that appears for each Å that the atom moves along β, which is also the force along β in a field along α. The charges have to sum to zero over the cell. Our DFT code's raw ones missed that by 0.00028 e, which it took off itself. The printed tensors come to the following in e, for one atom of each site:

| Site | Atoms | Mean | Principal values of the symmetric part |
| --- | --- | --- | --- |
| O1 | 1 | -1.764 | -3.11 -1.20 -0.99 |
| O2 | 1 | -3.094 | -6.86 -1.39 -1.03 |
| O3 | 1 | -1.811 | -3.29 -1.14 -1.00 |
| O4 | 1 | -2.181 | -4.59 -1.14 -0.81 |
| O5 | 1 | -3.036 | -6.65 -1.39 -1.06 |
| O6 | 1 | -2.401 | -5.33 -1.09 -0.78 |
| O7 | 1 | -1.958 | -4.02 -1.02 -0.83 |
| O8 | 1 | -2.091 | -4.22 -1.24 -0.81 |
| O9 | 1 | -3.004 | -6.66 -1.22 -1.13 |
| O10 | 1 | -2.738 | -5.97 -1.18 -1.06 |
| O11 | 1 | -1.974 | -3.78 -1.16 -0.98 |
| O12 | 1 | 0.063 | -0.05 0.09 0.15 |
| O13 | 1 | -1.876 | -3.58 -1.22 -0.83 |
| O14 | 1 | -1.658 | -2.91 -1.14 -0.92 |
| O15 | 1 | -1.992 | -4.00 -1.18 -0.80 |
| O16 | 1 | -0.147 | -0.23 -0.14 -0.07 |
| O17 | 1 | -2.871 | -6.17 -1.32 -1.12 |
| O18 | 1 | -2.991 | -6.41 -1.44 -1.12 |
| O19 | 1 | -2.567 | -5.60 -1.18 -0.92 |
| Se1 | 1 | 3.007 | 1.92 3.01 4.09 |
| Se2 | 1 | 3.395 | 1.87 3.85 4.47 |
| Se3 | 1 | 4.064 | 3.54 4.08 4.56 |
| Ta1 | 1 | 7.288 | 6.37 7.05 8.44 |
| Ta2 | 1 | 7.618 | 6.54 7.63 8.68 |
| Ta3 | 1 | 7.511 | 6.18 7.78 8.57 |
| Ta4 | 1 | 7.210 | 6.13 7.28 8.22 |

The mean Born charges are -2.11 on O (nominally -2), +3.49 on Se (nominally +6) and +7.41 on Ta (nominally +5). A Born charge differs from the ion's own charge because electrons shift along the bonds as their lengths change. The nominal charges are only those assumed for the formula, and needn't be the ions' own.

## The lattice's part

In a slow field the ions move too, along the modes that were calculated for the vibrations at Γ. A mode with the mass-weighted eigenvector e has the dipole p(α) = Σ Z*(αβ) e(β)/√m, summed over the atoms, and adds 4π(e²/4πε₀) p(α) p(β)/(V ω²) to the permittivity, where e²/4πε₀ = 14.400 eV Å.

For the mode that adds most, at 613 cm⁻¹ (A), |p|² is 6.31282 e²/amu, ω² is 1.38395 eV/Å²/amu and V is 354.75 Å³. So it adds 4π × 14.400 × 6.31282/(354.75 × 1.38395) = 2.327 to the trace, or 0.776 to the mean. All the real modes that carry a dipole follow.

| cm⁻¹ | Symmetry | Dipole p (e/√amu) | Δε xx | yy | zz | yz | xz | xy | Mean |
| --- | --- | --- | --- | --- | --- | --- | --- | --- | --- |
| 55.4 | A | 0.0119 0.0487 -0.1045 | 0.006 | 0.107 | 0.495 | -0.230 | -0.056 | 0.026 | 0.203 |
| 68.0 | A | 0.0619 0.0155 -0.0426 | 0.115 | 0.007 | 0.055 | -0.020 | -0.079 | 0.029 | 0.059 |
| 68.8 | A | 0.0748 -0.1082 0.0539 | 0.164 | 0.343 | 0.085 | -0.171 | 0.118 | -0.237 | 0.198 |
| 80.9 | A | 0.1156 -0.0732 0.0828 | 0.284 | 0.114 | 0.145 | -0.128 | 0.203 | -0.180 | 0.181 |
| 88.2 | A | 0.0247 0.1654 -0.1716 | 0.011 | 0.488 | 0.525 | -0.506 | -0.076 | 0.073 | 0.341 |
| 96.1 | A | -0.0878 -0.2420 -0.1114 | 0.116 | 0.880 | 0.187 | 0.405 | 0.147 | 0.319 | 0.394 |
| 109.7 | A | -0.1699 0.1932 0.2276 | 0.333 | 0.430 | 0.597 | 0.506 | -0.445 | -0.378 | 0.453 |
| 113.9 | A | -0.3392 0.0441 -0.0297 | 1.230 | 0.021 | 0.009 | -0.014 | 0.108 | -0.160 | 0.420 |
| 117.0 | A | -0.1517 -0.1924 -0.2242 | 0.233 | 0.375 | 0.509 | 0.437 | 0.345 | 0.296 | 0.372 |
| 127.3 | A | -0.1738 0.0751 -0.0700 | 0.259 | 0.048 | 0.042 | -0.045 | 0.104 | -0.112 | 0.116 |
| 135.6 | A | 0.0161 0.2964 0.3626 | 0.002 | 0.663 | 0.992 | 0.811 | 0.044 | 0.036 | 0.552 |
| 140.9 | A | -0.3223 0.3818 0.2016 | 0.726 | 1.019 | 0.284 | 0.538 | -0.454 | -0.860 | 0.676 |
| 145.1 | A | 0.2392 -0.1654 0.2015 | 0.377 | 0.180 | 0.268 | -0.220 | 0.318 | -0.261 | 0.275 |
| 152.9 | A | -0.0560 -0.1751 -0.3486 | 0.019 | 0.182 | 0.721 | 0.362 | 0.116 | 0.058 | 0.307 |
| 154.6 | A | -0.0406 -0.1857 0.1418 | 0.010 | 0.200 | 0.117 | -0.153 | -0.033 | 0.044 | 0.109 |
| 157.6 | A | -0.2705 -0.2713 0.0025 | 0.409 | 0.411 | 0.000 | -0.004 | -0.004 | 0.410 | 0.273 |
| 164.6 | A | 0.3942 0.2784 0.0024 | 0.796 | 0.397 | 0.000 | 0.003 | 0.005 | 0.562 | 0.397 |
| 167.9 | A | 0.0864 0.1634 -0.0694 | 0.037 | 0.131 | 0.024 | -0.056 | -0.029 | 0.069 | 0.064 |
| 174.6 | A | -0.3190 -0.1158 0.2422 | 0.463 | 0.061 | 0.267 | -0.128 | -0.351 | 0.168 | 0.263 |
| 180.2 | A | 0.0521 -0.2201 0.4869 | 0.012 | 0.207 | 1.013 | -0.458 | 0.108 | -0.049 | 0.410 |
| 192.8 | A | -0.0383 0.2905 -0.5190 | 0.005 | 0.315 | 1.005 | -0.562 | 0.074 | -0.042 | 0.442 |
| 194.1 | A | -0.2296 0.0747 0.0889 | 0.194 | 0.021 | 0.029 | 0.024 | -0.075 | -0.063 | 0.081 |
| 201.6 | A | -0.1477 -0.2301 0.5008 | 0.074 | 0.181 | 0.856 | -0.393 | -0.252 | 0.116 | 0.371 |
| 204.5 | A | 0.2520 0.2880 -0.2725 | 0.211 | 0.275 | 0.246 | -0.260 | -0.228 | 0.241 | 0.244 |
| 212.0 | A | -0.5095 0.1282 0.1177 | 0.801 | 0.051 | 0.043 | 0.047 | -0.185 | -0.202 | 0.298 |
| 221.2 | A | -0.1049 0.4544 -0.0632 | 0.031 | 0.586 | 0.011 | -0.081 | 0.019 | -0.135 | 0.209 |
| 222.8 | A | 0.2211 -0.3100 0.2640 | 0.137 | 0.268 | 0.195 | -0.229 | 0.163 | -0.191 | 0.200 |
| 231.3 | A | -0.1489 -0.3523 -0.2688 | 0.058 | 0.322 | 0.187 | 0.246 | 0.104 | 0.136 | 0.189 |
| 240.5 | A | -0.2201 0.3412 -0.0477 | 0.116 | 0.279 | 0.005 | -0.039 | 0.025 | -0.180 | 0.134 |
| 255.4 | A | 0.1704 0.6079 -0.2132 | 0.062 | 0.786 | 0.097 | -0.276 | -0.077 | 0.220 | 0.315 |
| 262.2 | A | 0.1502 -0.2204 0.8959 | 0.045 | 0.098 | 1.619 | -0.398 | 0.271 | -0.067 | 0.588 |
| 267.7 | A | 0.7253 0.4044 -0.5385 | 1.018 | 0.317 | 0.561 | -0.422 | -0.756 | 0.568 | 0.632 |
| 275.7 | A | 0.4363 -0.3062 0.4171 | 0.348 | 0.171 | 0.318 | -0.233 | 0.332 | -0.244 | 0.279 |
| 293.2 | A | -0.3297 -0.1290 0.2867 | 0.175 | 0.027 | 0.133 | -0.060 | -0.152 | 0.069 | 0.112 |
| 297.0 | A | -0.1171 -0.0565 0.4300 | 0.022 | 0.005 | 0.291 | -0.038 | -0.079 | 0.010 | 0.106 |
| 298.8 | A | 0.3192 -0.3383 0.1054 | 0.158 | 0.178 | 0.017 | -0.055 | 0.052 | -0.168 | 0.118 |
| 313.8 | A | -0.0593 -0.2800 -0.3441 | 0.005 | 0.110 | 0.167 | 0.136 | 0.029 | 0.023 | 0.094 |
| 321.6 | A | 0.0932 -0.2257 0.2914 | 0.012 | 0.068 | 0.114 | -0.088 | 0.036 | -0.028 | 0.065 |
| 323.4 | A | 0.1829 -0.2285 0.0581 | 0.044 | 0.069 | 0.004 | -0.018 | 0.014 | -0.055 | 0.039 |
| 331.9 | A | 0.0899 0.0546 0.2869 | 0.010 | 0.004 | 0.104 | 0.020 | 0.032 | 0.006 | 0.039 |
| 337.5 | A | 0.2885 0.2232 -0.1426 | 0.101 | 0.061 | 0.025 | -0.039 | -0.050 | 0.078 | 0.062 |
| 346.6 | A | -0.3731 -0.3947 0.1470 | 0.161 | 0.180 | 0.025 | -0.067 | -0.063 | 0.170 | 0.122 |
| 352.7 | A | -0.7105 -0.1478 0.0256 | 0.563 | 0.024 | 0.001 | -0.004 | -0.020 | 0.117 | 0.196 |
| 356.8 | A | 0.1303 -0.2743 0.0252 | 0.018 | 0.082 | 0.001 | -0.008 | 0.004 | -0.039 | 0.034 |
| 373.1 | A | -0.2021 0.0232 -0.1050 | 0.041 | 0.001 | 0.011 | -0.002 | 0.021 | -0.005 | 0.017 |
| 388.8 | A | -0.3429 0.0549 -0.2870 | 0.108 | 0.003 | 0.076 | -0.014 | 0.090 | -0.017 | 0.062 |
| 398.8 | A | -0.1583 0.5288 0.3795 | 0.022 | 0.244 | 0.126 | 0.175 | -0.052 | -0.073 | 0.130 |
| 409.0 | A | 0.1914 -0.0697 0.4466 | 0.030 | 0.004 | 0.165 | -0.026 | 0.071 | -0.011 | 0.067 |
| 416.7 | A | 0.5391 -0.5078 0.2034 | 0.232 | 0.206 | 0.033 | -0.083 | 0.088 | -0.219 | 0.157 |
| 428.8 | A | -0.1252 -0.7233 -0.2083 | 0.012 | 0.395 | 0.033 | 0.114 | 0.020 | 0.068 | 0.146 |
| 429.9 | A | -0.1884 -0.2002 -0.1665 | 0.027 | 0.030 | 0.021 | 0.025 | 0.024 | 0.028 | 0.026 |
| 446.3 | A | 0.5331 0.2431 0.2104 | 0.198 | 0.041 | 0.031 | 0.036 | 0.078 | 0.090 | 0.090 |
| 465.8 | A | -0.3202 -0.0608 0.2177 | 0.066 | 0.002 | 0.030 | -0.008 | -0.045 | 0.012 | 0.033 |
| 468.2 | A | -0.1041 0.2054 0.2401 | 0.007 | 0.027 | 0.036 | 0.031 | -0.016 | -0.014 | 0.023 |
| 483.1 | A | 0.0362 -0.0696 0.1215 | 0.001 | 0.003 | 0.009 | -0.005 | 0.003 | -0.001 | 0.004 |
| 490.8 | A | -0.1734 0.2773 -0.1234 | 0.017 | 0.044 | 0.009 | -0.020 | 0.012 | -0.028 | 0.023 |
| 492.8 | A | 0.3625 -0.5410 -0.2925 | 0.075 | 0.167 | 0.049 | 0.090 | -0.061 | -0.112 | 0.097 |
| 549.4 | A | 1.0228 -1.4878 -0.0707 | 0.481 | 1.017 | 0.002 | 0.048 | -0.033 | -0.699 | 0.500 |
| 609.8 | A | 0.0229 -0.8497 -0.3102 | 0.000 | 0.269 | 0.036 | 0.098 | -0.003 | -0.007 | 0.102 |
| 613.5 | A | 0.1462 0.3201 -2.4878 | 0.008 | 0.038 | 2.281 | -0.294 | -0.134 | 0.017 | 0.776 |
| 639.0 | A | 1.6294 1.5386 0.1311 | 0.902 | 0.804 | 0.006 | 0.069 | 0.073 | 0.852 | 0.571 |
| 664.9 | A | 1.1664 -1.0065 0.2569 | 0.427 | 0.318 | 0.021 | -0.081 | 0.094 | -0.368 | 0.255 |
| 690.4 | A | 0.5812 -0.2913 0.0113 | 0.098 | 0.025 | 0.000 | -0.001 | 0.002 | -0.049 | 0.041 |
| 717.1 | A | -0.3481 -0.3126 -0.0941 | 0.033 | 0.026 | 0.002 | 0.008 | 0.009 | 0.029 | 0.020 |
| 738.7 | A | 0.3418 -0.1997 -1.1309 | 0.030 | 0.010 | 0.325 | 0.057 | -0.098 | -0.017 | 0.122 |
| 819.6 | A | 0.3217 -0.4594 0.4367 | 0.021 | 0.044 | 0.039 | -0.041 | 0.029 | -0.031 | 0.035 |
| 838.0 | A | 0.7017 0.4667 -0.3755 | 0.097 | 0.043 | 0.028 | -0.035 | -0.052 | 0.065 | 0.056 |
| 857.8 | A | 0.1696 0.3558 0.2579 | 0.005 | 0.024 | 0.013 | 0.017 | 0.008 | 0.011 | 0.014 |
| 878.1 | A | 0.1033 -0.1424 -0.2319 | 0.002 | 0.004 | 0.010 | 0.006 | -0.004 | -0.003 | 0.005 |
| 901.5 | A | 0.0805 -0.4798 -0.2565 | 0.001 | 0.039 | 0.011 | 0.021 | -0.004 | -0.007 | 0.017 |
| 914.2 | A | -0.3007 -0.0857 -0.1669 | 0.015 | 0.001 | 0.005 | 0.002 | 0.008 | 0.004 | 0.007 |
| 973.5 | A | 0.2552 -0.1541 0.0530 | 0.010 | 0.003 | 0.000 | -0.001 | 0.002 | -0.006 | 0.004 |
| 977.5 | A | -0.2709 -0.0498 -0.1228 | 0.011 | 0.000 | 0.002 | 0.001 | 0.005 | 0.002 | 0.004 |
| 993.6 | A | -0.1180 0.2102 0.4138 | 0.002 | 0.006 | 0.024 | 0.012 | -0.007 | -0.003 | 0.011 |
| 1589.0 | A | -0.0402 -0.0046 0.0159 | 0.000 | 0.000 | 0.000 | 0.000 | 0.000 | 0.000 | 0.000 |

With ε∞, the static permittivity is:

```
16.645  -0.231  -0.649
-0.231  18.356  -1.799
-0.649  -1.799  19.693
```

Its principal values are 16.25, 17.47 and 20.98, with a mean of 18.23, of which the lattice gives 79%. It is the value at fixed cell shape, harmonic and at 0 K.

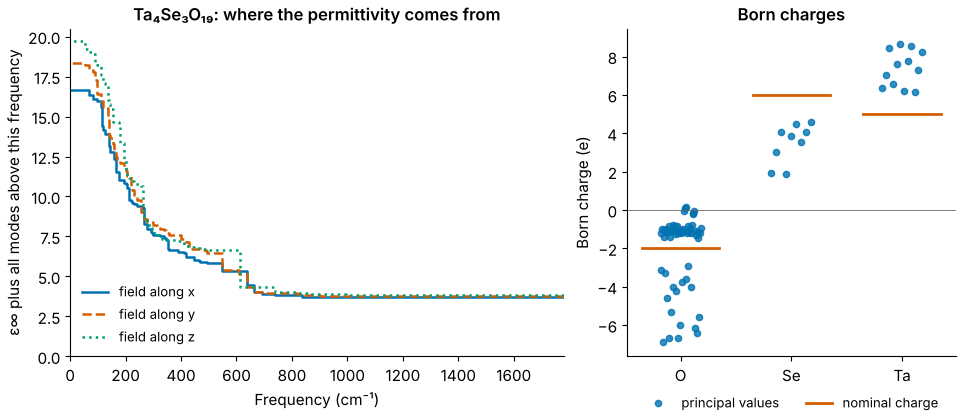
Left: the diagonal entries of the permittivity of polymorph S1 of Ta4Se3O19, as ε∞ plus what each real polar mode adds, summed from the highest mode down, so that they reach the static values at zero frequency. Right: the three principal values of the Born charge of each site, by element.

## Longitudinal modes

A long longitudinal wave of polarisation carries its own field, which stiffens it. For a wave along the unit vector q, the dynamical matrix gains 4π(e²/4πε₀) (q·p)(q·p)′/(V q·ε∞·q) between any two polar modes. The table has the polar modes' frequencies in cm⁻¹, in order, without that field and for waves along each axis. A row needn't be one mode throughout, since the field mixes them.

| No field | q along x | q along y | q along z |
| --- | --- | --- | --- |
| 55.4 | 55.4 | 55.5 | 56.0 |
| 68.0 | 68.1 | 68.0 | 68.0 |
| 68.8 | 69.1 | 69.3 | 68.9 |
| 80.9 | 81.4 | 81.0 | 81.1 |
| 88.2 | 88.2 | 89.0 | 89.2 |
| 96.1 | 96.3 | 98.1 | 96.5 |
| 109.7 | 110.2 | 110.8 | 110.9 |
| 113.9 | 116.1 | 113.9 | 113.9 |
| 117.0 | 119.1 | 118.2 | 118.4 |
| 127.3 | 128.3 | 127.4 | 127.3 |
| 135.6 | 135.6 | 136.8 | 137.8 |
| 140.9 | 142.7 | 143.7 | 141.9 |
| 145.1 | 147.4 | 146.8 | 146.1 |
| 152.9 | 153.0 | 153.4 | 154.3 |
| 154.6 | 154.7 | 155.4 | 156.9 |
| 157.6 | 159.1 | 159.9 | 157.6 |
| 164.6 | 167.6 | 166.6 | 164.6 |
| 167.9 | 169.3 | 169.9 | 168.0 |
| 174.6 | 179.1 | 175.1 | 175.3 |
| 180.2 | 180.6 | 181.7 | 183.8 |
| 192.8 | 192.9 | 193.9 | 194.1 |
| 194.1 | 195.4 | 194.9 | 196.5 |
| 201.6 | 201.9 | 202.3 | 203.8 |
| 204.5 | 205.6 | 206.7 | 211.0 |
| 212.0 | 218.4 | 212.3 | 214.2 |
| 221.2 | 221.5 | 222.2 | 221.2 |
| 222.8 | 225.9 | 226.6 | 225.0 |
| 231.3 | 232.2 | 234.6 | 233.4 |
| 240.5 | 241.8 | 243.5 | 240.5 |
| 255.4 | 255.8 | 260.7 | 255.6 |
| 262.2 | 262.4 | 264.1 | 266.1 |
| 267.7 | 273.0 | 273.0 | 273.8 |
| 275.7 | 285.7 | 284.6 | 288.0 |
| 293.2 | 295.6 | 293.8 | 294.6 |
| 297.0 | 297.3 | 297.0 | 298.7 |
| 298.8 | 307.1 | 303.6 | 308.4 |
| 313.8 | 314.0 | 316.1 | 318.7 |
| 321.6 | 321.8 | 322.4 | 323.3 |
| 323.4 | 324.4 | 326.5 | 328.0 |
| 331.9 | 332.0 | 332.0 | 336.6 |
| 337.5 | 338.8 | 338.7 | 343.7 |
| 346.6 | 347.8 | 350.2 | 351.1 |
| 352.7 | 356.7 | 353.5 | 352.9 |
| 356.8 | 368.7 | 360.6 | 356.9 |
| 373.1 | 376.4 | 373.1 | 373.5 |
| 388.8 | 392.9 | 388.8 | 390.5 |
| 398.8 | 399.7 | 402.8 | 401.7 |
| 409.0 | 409.7 | 409.1 | 414.2 |
| 416.7 | 424.2 | 419.7 | 420.0 |
| 428.8 | 429.1 | 429.8 | 429.4 |
| 429.9 | 431.9 | 441.5 | 432.5 |
| 446.3 | 454.9 | 450.0 | 447.8 |
| 465.8 | 467.8 | 465.9 | 466.5 |
| 468.2 | 470.7 | 469.1 | 470.0 |
| 483.1 | 483.2 | 483.2 | 483.4 |
| 490.8 | 491.1 | 491.1 | 491.0 |
| 492.8 | 496.8 | 498.3 | 494.7 |
| 549.4 | 567.1 | 577.4 | 549.5 |
| 609.8 | 609.8 | 612.8 | 609.8 |
| 613.5 | 613.6 | 617.8 | 638.9 |
| 639.0 | 655.4 | 657.8 | 664.1 |
| 664.9 | 687.0 | 689.5 | 690.4 |
| 690.4 | 714.9 | 715.2 | 709.0 |
| 717.1 | 735.7 | 737.6 | 717.5 |
| 738.7 | 789.4 | 790.5 | 807.6 |
| 819.6 | 822.9 | 828.0 | 831.9 |
| 838.0 | 856.5 | 850.7 | 853.7 |
| 857.8 | 876.0 | 873.6 | 872.6 |
| 878.1 | 886.2 | 882.0 | 891.1 |
| 901.5 | 902.1 | 913.7 | 910.0 |
| 914.2 | 923.5 | 930.3 | 924.4 |
| 973.5 | 975.0 | 975.1 | 973.6 |
| 977.5 | 983.8 | 977.8 | 978.2 |
| 993.6 | 994.9 | 996.6 | 1004.3 |
| 1589.0 | 1589.0 | 1589.0 | 1589.0 |

The Lyddane–Sachs–Teller relation checks the bookkeeping: the product of the squared frequencies with the field, over that without it, has to equal ε(0)/ε∞ along q. Along x the product is 4.501, and 16.645/3.698 = 4.501. Along y the product is 4.861, and 18.356/3.776 = 4.861. Along z the product is 5.085, and 19.693/3.873 = 5.085.

Over all directions the highest polar vibration reaches 1589 cm⁻¹, against 1589 without the field.

## Error bars

The response was calculated again on the same structure on a mesh of 3×3×2, to see how much rests on the k-points. That run printed:

```
  ε∞ (high-frequency dielectric tensor):
        3.693222     0.064688    -0.079797
        0.064688     3.765941    -0.135238
       -0.079802    -0.135238     3.855806
  Born effective charges Z* (e; rows j = field, columns β = displacement):
    site 0:
        -2.83557   -0.75811   -0.16813
        -0.47750   -1.36902   -0.11747
        -0.33845   -0.25878   -1.08582
    site 1:
        -1.80065    1.48940    0.38709
         1.76241   -6.26116   -0.54798
         0.32516   -0.52871   -1.22155
    site 2:
        -1.25611    0.27102    0.45938
         0.32819   -1.83263   -0.92019
         0.54703   -1.08848   -2.34799
    site 3:
        -3.91584    0.76678   -0.97149
         1.49912   -1.29215    0.52748
        -0.63640    0.34552   -1.33445
    site 4:
        -3.93554    2.71647   -0.40028
         2.52564   -3.95907    0.64271
        -0.33853    0.48146   -1.21373
    site 5:
        -1.24186    1.01124   -0.62728
         0.23411   -3.61462    1.58334
        -0.29821    2.62784   -2.34691
    site 6:
        -1.43202   -0.00490    1.41157
        -0.11303   -0.84571    0.44054
         0.64318   -0.07684   -3.59719
    site 7:
        -1.31482   -0.91204    0.58268
        -0.12530   -2.56880    1.24391
         0.04742    1.99739   -2.38968
    site 8:
        -1.24115    0.10543    0.03561
         0.26909   -3.12460   -2.71661
         0.45973   -2.59075   -4.65093
    site 9:
        -3.80653   -1.17082   -2.31870
        -0.85547   -1.43715   -0.74869
        -2.04892   -0.80978   -2.97180
    site 10:
        -1.50452    0.51859   -0.61880
         0.77897   -2.23707    1.09043
        -0.91992    1.16847   -2.18140
    site 11:
         0.14874    0.00052    0.00439
        -0.03886   -0.03766   -0.03671
         0.00016   -0.02747    0.07843
    site 12:
        -1.03781   -0.14635    0.37594
        -0.06672   -1.15912   -0.13495
         0.72354   -0.44656   -3.43233
    site 13:
        -2.03531   -0.74128    0.07366
        -1.06389   -1.98497    0.15882
        -0.23340   -0.08485   -0.95189
    site 14:
        -3.01339   -0.75512    0.64421
        -1.78548   -1.67012    0.32687
         0.84991    0.16940   -1.29418
    site 15:
        -0.13601    0.01832    0.08217
         0.04819   -0.14337    0.00366
         0.06449   -0.01654   -0.16174
    site 16:
        -2.22679   -1.07653    1.50206
        -1.26646   -2.45429    1.60387
         1.96264    1.83724   -3.93262
    site 17:
        -3.46501   -0.83859    2.37938
        -0.87641   -1.57297    1.20839
         2.20555    1.02656   -3.93535
    site 18:
        -2.56264   -1.30075   -1.63493
        -1.45350   -2.07884   -1.41406
        -1.73583   -1.37995   -3.06059
    site 19:
         2.44811    0.88742   -0.48494
         0.51385    2.90614   -0.51295
        -0.39614   -0.13934    3.66611
    site 20:
         3.49397   -1.12221   -0.46719
        -0.56532    3.08940   -1.01197
        -0.17677   -0.94498    3.60218
    site 21:
         4.28137    0.51368   -0.07434
         0.27843    3.98521   -0.50111
         0.44924    0.15361    3.92453
    site 22:
         6.49084   -1.03277   -0.59929
         0.90350    8.41854   -0.14846
         0.09900   -0.23477    6.95457
    site 23:
         8.20633    0.41866   -0.48168
        -1.89668    7.48573   -0.73724
        -0.25907   -0.07748    7.16324
    site 24:
         6.73491    0.34679    0.02533
         1.14610    7.25542    0.12340
         0.28860   -0.44371    8.54684
    site 25:
         6.95730    0.79517    0.88359
         0.29702    6.50288    0.59498
        -1.28402   -0.65853    8.17425
  Z* charge neutrality: 2.853e-4 e pre-enforcement
```

Its mean ε∞ is 3.7717, and its Born charges differ from the first run's by at most 0.004 e. Our DFT code warns that this run's mesh is coarse for a field.

The mean of ε∞ is 3.78 ± 0.02. Worked out again, it changes by 0.011 with the field's response from the other k-mesh.

The mean static permittivity is 18.23 ± 0.12. Worked out again, it changes by 0.115 with every frequency raised by 0.21%, as the tests moved the first frozen mode, with its noise added in quadrature; by 0.009 with the field's response from the other k-mesh. In quadrature those give 0.115.

The error bars are numerical, and rounded up. They leave out the functional's own error, which is usually the larger, and all effects of temperature.

```
Our DFT code, HSE06 with spin, ε∞ and the Born charges: 26 atoms (P1 at rest), 3×3×2 k-points, 500 eV, 95 s on one NVIDIA H100 GPU
Our DFT code, HSE06 with spin, ε∞ and the Born charges on the finer mesh: 26 atoms (P1 at rest), 4×4×3 k-points, 500 eV, 3.9 min on one NVIDIA H100 GPU
```

## Limits

The static value is harmonic, at 0 K and fixed cell shape, and leaves out any conduction by ions or electrons.
